# Isotope shifts of the vibrations: MgCu2Se3O8, polymorph S2

The nominal charges in MgCu2Se3O8 are Mg +2, Cu +1, Se +4 and O -2.

The modes are from r²SCAN+rVV10, in our DFT code.

Changing an isotope changes the masses and leaves the force constants alone, so the shifts show which atoms each line belongs to. The dynamical matrix was built again from the force constants that were calculated for the vibrations at Γ, with each of the elements below in turn given another mass, and modes were paired by the overlap of their eigenvectors. A star marks a pair whose squared overlap is under 0.7, where the new mass mixes neighbouring modes and the shift means little. The masses are physical constants.

| Element | Usual mass (amu) | Substituted mass (amu) |
| --- | --- | --- |
| O | 15.999 | 17.999 |
| Mg | 24.305 | 25.983 |
| Cu | 63.546 | 64.928 |
| Se | 78.971 | 81.917 |

| cm⁻¹ | Symmetry | O's share (%), and shift with ¹⁸O (cm⁻¹) | Mg's share (%), and shift with ²⁶Mg (cm⁻¹) | Cu's share (%), and shift with ⁶⁵Cu (cm⁻¹) | Se's share (%), and shift with ⁸²Se (cm⁻¹) |
| --- | --- | --- | --- | --- | --- |
| 42.9 | Au | 21, -0.56 | 4, -0.07 | 55, -0.25 | 20, -0.16 |
| 48.6 | Ag | 23, -0.69 | 0, 0.00 | 54, -0.28 | 23, -0.21 |
| 55.6 | Ag | 21, -0.75 | 0, 0.00 | 56, -0.34 | 22, -0.24 |
| 56.5 | Au | 26, -0.91 | 6, -0.12 | 31, -0.19 | 37, -0.38 |
| 62.4 | Ag | 21, -0.81 | 0, 0.00 | 46, -0.31 | 33, -0.38 |
| 63.4 | Au | 16, -0.67 | 4, -0.09 | 67, -0.46 | 13, -0.16 |
| 65.6 | Ag | 10, -0.44 | 0, 0.00 | 81, -0.57 | 8, -0.10 |
| 66.6 | Au | 26, -1.08 | 5, -0.10 | 51, -0.36 | 18, -0.22 |
| 67.5 | Ag | 13, -0.57 | 0, 0.00 | 66, -0.48 | 21, -0.27 |
| 70.8 | Ag | 28, -1.17 | 0, 0.00 | 25, -0.19 | 48, -0.62 |
| 73.3 | Au | 21, -0.97 | 5, -0.14 | 32, -0.25 | 42, -0.57 |
| 75.0 | Au | 16, -0.77 | 2, -0.06 | 61, -0.50 | 20, -0.28 |
| 77.7 | Ag | 15, -0.71 | 0, 0.00 | 61, -0.51 | 25, -0.35 |
| 78.8 | Au | 27, -1.35 | 3, -0.10 | 32, -0.27 | 37, -0.55 |
| 80.3 | Au | 21, -1.04 | 5, -0.14 | 41, -0.35 | 33, -0.48 |
| 83.3 | Ag | 31, -1.62 | 0, 0.00 | 15, -0.15 | 54, -0.82 |
| 83.6 | Ag | 23, -1.15 | 0, 0.00 | 31, -0.27 | 46, -0.71 |
| 84.4 | Au | 23, -1.18 | 4, -0.11 | 32, -0.30 | 41, -0.64 |
| 85.6 | Ag | 16, -0.84 | 0, 0.00 | 62, -0.56 | 22, -0.34 |
| 89.6 | Au | 30, -1.60 | 6, -0.18 | 27, -0.25 | 38, -0.63 |
| 93.7 | Au | 31, -1.78 | 5, -0.16 | 26, -0.26 | 38, -0.66 |
| 98.0 | Ag | 20, -1.26 | 0, 0.00 | 46, -0.50 | 34, -0.64 |
| 99.0 | Au | 23, -1.42 | 4, -0.12 | 26, -0.27 | 48, -0.87 |
| 99.8 | Au | 25, -1.37 | 4, -0.14 | 43, -0.46 | 28, -0.52 |
| 100.2 | Ag | 25, -1.56 | 0, 0.00 | 47, -0.50 | 28, -0.51 |
| 104.8 | Ag | 31, -1.91 | 0, 0.00 | 28, -0.31 | 42, -0.80 |
| 107.2 | Au | 27, -1.88 | 3, -0.12 | 36, -0.43 | 34, -0.68 |
| 108.2 | Ag | 33, -2.21 | 0, 0.00 | 14, -0.17 | 53, -1.07 |
| 111.3 | Au | 28, -1.62 | 4, -0.17 | 19, -0.23 | 49, -1.00 |
| 112.1 | Au | 54, -3.74 | 3, -0.12 | 7, -0.08 | 36, -0.72 |
| 113.0 | Ag | 36, -2.51 | 0, 0.00 | 26, -0.31 | 38, -0.78 |
| 118.5 | Au | 28, -1.97 | 6, -0.24 | 16, -0.21 | 50, -1.10 |
| 118.6 | Ag | 34, -2.43 | 0, 0.00 | 12, -0.16 | 55, -1.19 |
| 124.4 | Au | 37, -2.88 | 3, -0.12 | 19, -0.25 | 41, -0.94 |
| 124.6 | Ag | 35, -2.76 | 0, 0.00 | 18, -0.27 | 47, -1.11 |
| 127.9 | Ag | 29, -2.12 | 0, 0.00 | 51, -0.67 | 20, -0.44 |
| 131.3 | Au | 33, -2.79 | 4, -0.18 | 41, -0.58 | 22, -0.53 |
| 135.7 | Au | 26, -2.15 | 4, -0.20 | 35, -0.53 | 35, -0.88 |
| 136.3 | Ag | 49, -4.03 | 0, 0.00 | 12, -0.17 | 40, -1.00 |
| 140.3 | Ag | 17, -2.34* | 0, 0.00 | 64, -0.99 | 19, -0.51 |
| 141.3 | Au | 22, -2.08 | 3, -0.15 | 52, -0.79 | 23, -0.59 |
| 142.8 | Ag | 47, -3.14* | 0, 0.00 | 23, -0.34 | 30, -0.81 |
| 146.7 | Ag | 42, -3.85* | 0, 0.00 | 8, -0.12 | 50, -1.34 |
| 146.9 | Au | 42, -3.38 | 7, -0.36 | 34, -0.51 | 18, -0.46 |
| 147.6 | Ag | 54, -4.59* | 0, 0.00 | 12, -0.19 | 34, -0.91 |
| 148.6 | Au | 30, -2.68 | 6, -0.27 | 11, -0.18 | 54, -1.48 |
| 153.1 | Ag | 36, -3.33 | 0, 0.00 | 26, -0.42 | 39, -1.11 |
| 156.0 | Au | 47, -4.66* | 4, -0.20 | 21, -0.35 | 28, -0.85 |
| 156.8 | Au | 49, -4.65* | 5, -0.29 | 13, -0.22 | 32, -0.90 |
| 159.5 | Ag | 51, -4.79 | 0, 0.00 | 21, -0.35 | 28, -0.78 |
| 162.2 | Ag | 45, -4.11 | 0, 0.00 | 6, -0.11 | 48, -1.42 |
| 162.3 | Au | 57, -5.17 | 4, -0.23 | 14, -0.24 | 25, -0.75 |
| 165.3 | Au | 52, -4.73 | 5, -0.31 | 19, -0.33 | 24, -0.68 |
| 169.1 | Au | 60, -5.81 | 9, -0.52 | 8, -0.15 | 23, -0.71 |
| 170.3 | Ag | 33, -3.48 | 0, 0.00 | 13, -0.23 | 54, -1.72 |
| 176.4 | Au | 47, -4.69 | 7, -0.41 | 30, -0.56 | 17, -0.54 |
| 178.4 | Ag | 44, -4.79 | 0, 0.00 | 21, -0.41 | 35, -1.15 |
| 182.3 | Ag | 46, -5.29 | 0, 0.00 | 5, -0.10 | 49, -1.74 |
| 185.6 | Ag | 51, -5.18 | 0, 0.00 | 16, -0.31 | 33, -1.02 |
| 186.4 | Au | 32, -3.83 | 10, -0.81 | 12, -0.23 | 46, -1.56 |
| 192.5 | Ag | 44, -5.08 | 0, 0.00 | 25, -0.52 | 31, -1.08 |
| 196.6 | Ag | 72, -7.98 | 0, 0.00 | 4, -0.07 | 24, -0.86 |
| 197.1 | Au | 51, -6.78 | 31, -2.69 | 6, -0.13 | 12, -0.42 |
| 200.7 | Au | 46, -4.18 | 37, -1.63 | 6, -0.13 | 11, -0.39 |
| 205.2 | Ag | 73, -8.38 | 0, 0.00 | 5, -0.11 | 22, -0.80 |
| 209.2 | Ag | 68, -8.07 | 0, 0.00 | 10, -0.22 | 22, -0.82 |
| 222.1 | Au | 80, -10.37 | 11, -0.99 | 2, -0.05 | 7, -0.27 |
| 224.1 | Au | 74, -9.67 | 13, -1.06 | 5, -0.11 | 9, -0.36 |
| 229.5 | Au | 61, -8.12 | 23, -1.72 | 4, -0.09 | 13, -0.55 |
| 235.8 | Ag | 83, -11.11 | 0, 0.00 | 7, -0.17 | 11, -0.46 |
| 236.9 | Au | 66, -9.25 | 15, -1.32 | 3, -0.09 | 15, -0.65 |
| 244.6 | Ag | 79, -11.43 | 0, 0.00 | 2, -0.05 | 19, -0.90 |
| 251.0 | Au | 48, -8.01 | 20, -2.05 | 5, -0.13 | 27, -1.38 |
| 253.6 | Ag | 72, -11.15 | 0, 0.00 | 4, -0.11 | 23, -1.12 |
| 256.6 | Au | 54, -7.55 | 15, -1.21 | 7, -0.19 | 24, -0.96 |
| 259.3 | Ag | 57, -8.15 | 0, 0.00 | 9, -0.24 | 34, -1.54 |
| 263.8 | Au | 43, -7.63 | 39, -3.77 | 1, -0.03 | 16, -0.82 |
| 264.5 | Ag | 76, -11.40 | 0, 0.00 | 2, -0.05 | 22, -1.05 |
| 270.8 | Au | 44, -7.50 | 33, -3.08 | 3, -0.08 | 19, -0.96 |
| 276.1 | Au | 54, -8.27* | 31, -2.66 | 1, -0.03 | 14, -0.68 |
| 279.2 | Au | 55, -8.74* | 22, -2.02 | 3, -0.10 | 21, -1.01 |
| 279.6 | Ag | 80, -12.91 | 0, 0.00 | 2, -0.07 | 17, -0.88 |
| 283.9 | Au | 52, -7.82 | 25, -2.47 | 4, -0.13 | 19, -1.00 |
| 285.1 | Ag | 76, -11.96 | 0, 0.00 | 8, -0.23 | 16, -0.84 |
| 290.2 | Ag | 74, -12.31 | 0, 0.00 | 3, -0.09 | 23, -1.21 |
| 290.5 | Au | 31, -5.81 | 36, -3.18 | 9, -0.29 | 24, -1.23 |
| 293.6 | Ag | 76, -12.76 | 0, 0.00 | 3, -0.08 | 21, -1.11 |
| 300.2 | Au | 60, -10.54 | 23, -2.47 | 5, -0.15 | 13, -0.69 |
| 306.7 | Au | 50, -10.68* | 24, -2.73 | 8, -0.28 | 18, -0.99 |
| 309.7 | Au | 54, -8.67* | 34, -3.54 | 2, -0.06 | 10, -0.53 |
| 310.1 | Ag | 69, -13.73 | 0, 0.00 | 15, -0.51 | 16, -0.96 |
| 316.0 | Au | 58, -11.34 | 34, -3.77 | 2, -0.06 | 6, -0.36 |
| 318.6 | Au | 42, -8.12 | 52, -5.73 | 1, -0.03 | 5, -0.28 |
| 320.4 | Ag | 51, -5.47* | 0, 0.00 | 23, -0.81 | 25, -1.54 |
| 323.6 | Ag | 72, -16.55* | 0, 0.00 | 7, -0.22 | 21, -1.07 |
| 327.4 | Au | 60, -12.07 | 21, -3.50* | 4, -0.14 | 15, -0.87 |
| 330.9 | Au | 43, -7.73 | 47, -3.78* | 3, -0.10 | 7, -0.40 |
| 332.4 | Ag | 80, -14.44 | 0, 0.00 | 5, -0.17 | 15, -0.92 |
| 335.6 | Au | 48, -8.55 | 41, -4.29 | 4, -0.14 | 7, -0.43 |
| 338.7 | Ag | 83, -15.75 | 0, 0.00 | 7, -0.26 | 10, -0.60 |
| 342.8 | Au | 52, -10.68 | 35, -4.06 | 4, -0.15 | 9, -0.58 |
| 344.9 | Au | 47, -8.34 | 31, -3.64 | 9, -0.31 | 14, -0.83 |
| 352.3 | Ag | 84, -16.82 | 0, 0.00 | 3, -0.11 | 13, -0.80 |
| 353.8 | Au | 46, -7.81 | 34, -3.37 | 7, -0.28 | 12, -0.76 |
| 359.6 | Au | 28, -5.29 | 58, -6.41 | 5, -0.20 | 9, -0.60 |
| 367.4 | Ag | 72, -14.77 | 0, 0.00 | 12, -0.47 | 16, -1.09 |
| 377.7 | Au | 32, -6.80 | 52, -6.59 | 7, -0.27 | 9, -0.62 |
| 383.0 | Au | 28, -5.83 | 53, -6.68 | 12, -0.48 | 7, -0.49 |
| 391.2 | Au | 38, -7.93 | 41, -4.65 | 9, -0.38 | 11, -0.79 |
| 396.4 | Ag | 80, -17.93 | 0, 0.00 | 0, -0.01 | 20, -1.44 |
| 422.2 | Ag | 84, -20.26 | 0, 0.00 | 1, -0.04 | 15, -1.14 |
| 425.1 | Au | 55, -13.06 | 27, -3.58 | 0, -0.01 | 17, -1.32 |
| 446.7 | Ag | 94, -23.93 | 0, 0.00 | 2, -0.10 | 4, -0.32 |
| 452.5 | Au | 74, -20.43* | 14, -2.35 | 1, -0.05 | 11, -0.91 |
| 456.0 | Au | 79, -18.55* | 14, -1.67 | 2, -0.09 | 5, -0.42 |
| 457.5 | Ag | 94, -24.62 | 0, 0.00 | 3, -0.13 | 3, -0.29 |
| 463.5 | Au | 86, -22.49 | 4, -0.51 | 7, -0.34 | 3, -0.27 |
| 467.9 | Ag | 88, -23.45 | 0, 0.00 | 4, -0.21 | 8, -0.69 |
| 472.4 | Ag | 92, -24.63 | 0, 0.00 | 5, -0.24 | 3, -0.30 |
| 475.4 | Au | 82, -21.82 | 6, -0.87 | 4, -0.20 | 8, -0.72 |
| 485.5 | Au | 85, -23.04 | 10, -1.56 | 2, -0.11 | 3, -0.24 |
| 487.3 | Au | 81, -22.38 | 3, -0.50 | 10, -0.49 | 6, -0.51 |
| 488.3 | Ag | 81, -22.41 | 0, 0.00 | 13, -0.69 | 6, -0.50 |
| 508.1 | Ag | 80, -23.10 | 0, 0.00 | 16, -0.84 | 4, -0.38 |
| 510.1 | Au | 83, -23.97 | 2, -0.38 | 5, -0.25 | 10, -0.93 |
| 520.2 | Ag | 82, -24.49 | 0, 0.00 | 6, -0.36 | 11, -1.05 |
| 521.9 | Au | 76, -22.33 | 7, -1.13 | 15, -0.83 | 2, -0.18 |
| 533.7 | Au | 75, -22.58 | 2, -0.33 | 12, -0.69 | 11, -1.03 |
| 535.2 | Ag | 79, -23.70 | 0, 0.00 | 11, -0.61 | 10, -1.00 |
| 547.9 | Ag | 79, -24.72 | 0, 0.00 | 1, -0.05 | 20, -1.96 |
| 552.4 | Au | 78, -24.34 | 1, -0.25 | 0, -0.01 | 20, -2.03 |
| 562.9 | Ag | 92, -29.53 | 0, 0.00 | 2, -0.14 | 6, -0.56 |
| 565.6 | Au | 80, -25.55 | 2, -0.28 | 2, -0.11 | 17, -1.70 |
| 573.7 | Au | 87, -28.31 | 5, -0.88 | 4, -0.23 | 4, -0.46 |
| 574.3 | Ag | 86, -27.80 | 0, 0.00 | 5, -0.30 | 10, -1.01 |
| 587.8 | Ag | 85, -28.28 | 0, 0.00 | 8, -0.50 | 7, -0.71 |
| 593.6 | Au | 82, -27.51 | 6, -1.13 | 9, -0.53 | 3, -0.37 |
| 682.1 | Au | 84, -32.50 | 0, -0.05 | 1, -0.04 | 15, -1.89 |
| 682.8 | Ag | 84, -32.75 | 0, 0.00 | 1, -0.06 | 15, -1.82 |
| 692.6 | Ag | 85, -33.42 | 0, 0.00 | 0, -0.01 | 15, -1.86 |
| 693.4 | Au | 85, -33.64 | 0, -0.05 | 0, -0.02 | 14, -1.77 |
| 708.4 | Au | 83, -33.60 | 0, -0.08 | 0, -0.03 | 16, -2.00 |
| 717.7 | Ag | 85, -34.58 | 0, 0.00 | 0, -0.03 | 15, -1.91 |
| 726.8 | Ag | 85, -34.99 | 0, 0.00 | 1, -0.05 | 15, -1.92 |
| 735.6 | Au | 85, -35.54 | 0, -0.09 | 0, -0.01 | 15, -1.95 |
| 736.4 | Ag | 84, -35.13 | 0, 0.00 | 0, -0.02 | 16, -2.10 |
| 742.9 | Au | 85, -35.78 | 0, -0.11 | 0, -0.02 | 15, -1.95 |
| 746.4 | Au | 85, -36.08 | 0, -0.05 | 1, -0.07 | 14, -1.87 |
| 749.3 | Ag | 86, -36.55 | 0, 0.00 | 0, -0.01 | 14, -1.90 |
| 768.4 | Au | 90, -39.24 | 0, -0.07 | 0, -0.04 | 10, -1.31 |
| 768.7 | Ag | 90, -39.31 | 0, 0.00 | 1, -0.04 | 10, -1.32 |
| 797.3 | Au | 88, -39.77 | 0, -0.10 | 0, -0.03 | 12, -1.68 |
| 800.2 | Ag | 89, -40.64 | 0, 0.00 | 1, -0.05 | 10, -1.45 |
| 811.3 | Au | 86, -39.85 | 0, -0.04 | 0, -0.01 | 13, -1.93 |
| 819.8 | Ag | 86, -39.95 | 0, 0.00 | 0, -0.01 | 14, -2.12 |
| 825.6 | Ag | 87, -40.89 | 0, 0.00 | 0, -0.01 | 13, -1.88 |
| 829.1 | Au | 87, -41.19 | 0, -0.05 | 0, -0.01 | 12, -1.82 |
| 841.5 | Au | 85, -40.59 | 0, -0.05 | 0, 0.00 | 15, -2.27 |
| 862.5 | Ag | 86, -41.99 | 0, 0.00 | 0, 0.00 | 14, -2.23 |
| 863.1 | Au | 85, -41.67 | 0, -0.04 | 0, 0.00 | 15, -2.31 |
| 870.8 | Ag | 85, -42.11 | 0, 0.00 | 0, 0.00 | 15, -2.35 |
| 901.8 | Au | 86, -44.35 | 0, -0.14 | 0, 0.00 | 13, -2.11 |
| 905.6 | Ag | 86, -44.38 | 0, 0.00 | 0, 0.00 | 14, -2.24 |
| 916.6 | Ag | 88, -45.87 | 0, 0.00 | 0, 0.00 | 12, -1.97 |
| 927.0 | Au | 87, -45.97 | 1, -0.17 | 0, 0.00 | 12, -2.04 |

For a small change of mass, or a mode that the element dominates, and unless the mode mixes with a near one of its own symmetry, a shift is close to ω[√(1 − s(1 − m/m′)) − 1], where m and m′ are the two masses and s is the element's share of the kinetic energy. That is exact for a diatomic molecule, and for any mode to first order in the change of mass. For the mode at 927 cm⁻¹ (Au) with ¹⁸O that is 927.0 × [√(1 − 0.871 × 0.1111) − 1] = -46.03 cm⁻¹, against -45.97 from the whole matrix. The shifts are harmonic, and leave out the change of volume and the disorder of a mixture of isotopes.

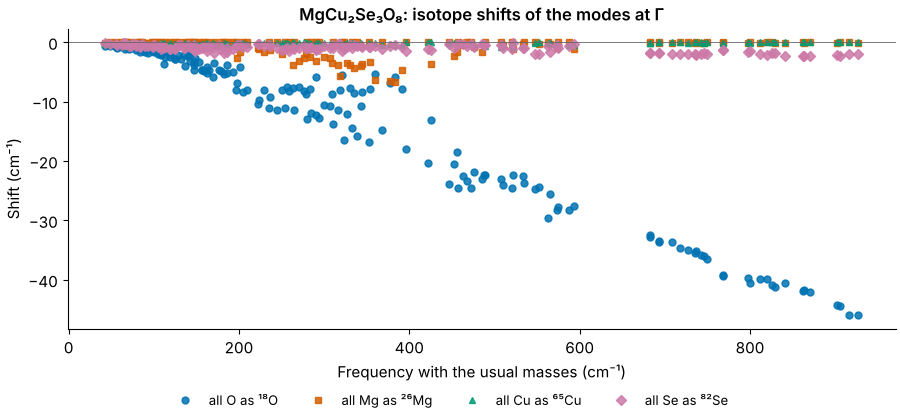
How far each real mode at Γ of polymorph S2 of MgCu2Se3O8 moves when all atoms of one element are given another isotope's mass.
